# The orderings of BaEuZnBr6 on framework F2

The nominal charges in BaEuZnBr6 are Ba +2, Eu +2, Zn +2 and Br -1. This lists ways in which its elements can be arranged on one framework, each relaxed, atoms and cell together. These energies come from a learned interatomic potential, not from DFT, and are for static structures at zero pressure.

Framework F2 was taken from state S258. In its cell of 36 atoms, Ba and Eu share sites, which gives 70 arrangements. With the shared sites taken as alike it has space group P1, and 1 symmetry operations map the cell on itself. Symmetry leaves 70 distinct ones, and all were relaxed.

The mean cell, in Å and degrees: a 7.444, b 7.494, c 20.885, α 89.3, β 85.1, γ 89.6
Its other atoms, in fractional coordinates:
Zn 0.436 0.342 0.210
Zn 0.839 0.917 0.275
Zn 0.195 0.654 0.955
Zn 0.703 0.089 0.892
Br 0.909 0.737 0.674
Br 0.932 0.197 0.315
Br 0.348 0.060 0.169
Br 0.794 0.804 0.847
Br 0.438 0.744 0.492
Br 0.265 0.938 0.000
Br 0.893 0.237 0.672
Br 0.731 0.442 0.171
Br 0.274 0.665 0.841
Br 0.042 0.703 0.320
Br 0.452 0.240 0.493
Br 0.741 0.080 0.005
Br 0.937 0.758 0.495
Br 0.901 0.564 0.000
Br 0.402 0.443 0.999
Br 0.952 0.255 0.492
Br 0.410 0.329 0.326
Br 0.431 0.181 0.848
Br 0.869 0.924 0.160
Br 0.411 0.751 0.673
Br 0.394 0.252 0.674
Br 0.232 0.556 0.167
Br 0.544 0.813 0.313
Br 0.928 0.299 0.846
The shared sites:
1 0.631 0.492 0.762
2 0.216 0.003 0.404
3 0.061 0.252 0.083
4 0.716 0.504 0.404
5 0.130 0.992 0.761
6 0.673 0.997 0.584
7 0.173 0.497 0.583
8 0.561 0.751 0.085

Each line gives the elements on the shared sites in that order, the space group before relaxing if it isn't P1, the number of arrangements that symmetry makes the same as this one, the relaxed volume in Å³/atom, and the energy in meV per atom above the lowest state of BaEuZnBr6 that the search found. 

Eu Ba Eu Ba Eu Ba Ba Eu, ×1, 32.21, +3.5
Ba Eu Ba Ba Ba Eu Eu Eu, ×1, 32.26, +2.4
Eu Eu Ba Ba Eu Ba Eu Ba, ×1, 32.28, +4.7
Ba Eu Eu Ba Eu Ba Eu Ba, ×1, 32.27, +3.5
Eu Eu Ba Ba Eu Eu Ba Ba, ×1, 32.26, +4.6
Ba Eu Eu Ba Eu Eu Ba Ba, ×1, 32.24, +3.2
Eu Eu Eu Ba Ba Ba Ba Eu, ×1, 32.19, +3.8
Ba Ba Ba Ba Eu Eu Eu Eu, ×1, 32.27, +2.1
Ba Eu Eu Eu Eu Ba Ba Ba, ×1, 32.23, +3.9
Eu Ba Ba Eu Ba Eu Eu Ba, ×1, 32.27, +3.9
Ba Ba Ba Eu Eu Ba Eu Eu, ×1, 32.27, +2.8
Ba Eu Ba Eu Ba Eu Ba Eu, ×1, 32.25, +2.8
Ba Ba Eu Eu Ba Eu Eu Ba, ×1, 32.26, +3.2
Eu Eu Ba Eu Eu Ba Ba Ba, ×1, 32.23, +5.7
Ba Ba Ba Eu Eu Eu Ba Eu, ×1, 32.26, +2.7
Ba Eu Ba Eu Ba Ba Eu Eu, ×1, 32.28, +2.9
Ba Ba Eu Eu Ba Eu Ba Eu, ×1, 32.23, +3.1
Eu Ba Eu Eu Eu Ba Ba Ba, ×1, 32.23, +4.7
Ba Eu Ba Eu Ba Eu Eu Ba, ×1, 32.29, +3.2
Eu Ba Ba Eu Ba Eu Ba Eu, ×1, 32.22, +3.5
Ba Ba Eu Eu Ba Ba Eu Eu, ×1, 32.25, +3.2
Eu Eu Eu Eu Ba Ba Ba Ba, ×1, 32.22, +4.8
Ba Ba Ba Eu Eu Eu Eu Ba, ×1, 32.30, +3.1
Eu Ba Ba Eu Ba Ba Eu Eu, ×1, 32.23, +3.5
Eu Eu Eu Ba Ba Eu Ba Ba, ×1, 32.19, +4.1
Ba Eu Eu Ba Eu Ba Ba Eu, ×1, 32.20, +3.2
Eu Ba Ba Ba Ba Eu Eu Eu, ×1, 32.24, +2.9
Ba Ba Eu Ba Ba Eu Eu Eu, ×1, 32.26, +2.9
Eu Eu Ba Ba Eu Ba Ba Eu, ×1, 32.23, +3.9
Eu Ba Eu Ba Eu Ba Eu Ba, ×1, 32.25, +3.8
Eu Eu Eu Ba Ba Ba Eu Ba, ×1, 32.22, +4.2
Eu Ba Eu Ba Eu Eu Ba Ba, ×1, 32.23, +3.9
Eu Ba Ba Eu Eu Eu Ba Ba, ×1, 32.26, +4.7
Ba Eu Eu Eu Ba Ba Eu Ba, ×1, 32.24, +3.6
Eu Ba Eu Eu Ba Ba Ba Eu, ×1, 32.20, +4.0
Eu Eu Ba Eu Ba Ba Eu Ba, ×1, 32.27, +4.9
Ba Ba Eu Eu Eu Eu Ba Ba, ×1, 32.24, +3.6
Eu Ba Ba Eu Eu Ba Eu Ba, ×1, 32.27, +4.7
Ba Eu Eu Eu Ba Eu Ba Ba, ×1, 32.23, +3.4
Ba Ba Ba Eu Ba Eu Eu Eu, ×1, 32.27, +2.3
Ba Eu Ba Eu Eu Ba Ba Eu, ×1, 32.25, +3.3
Eu Eu Ba Eu Ba Eu Ba Ba, ×1, 32.24, +4.8
Ba Ba Eu Eu Eu Ba Eu Ba, ×1, 32.21, +3.6
Ba Eu Ba Ba Eu Eu Ba Eu, ×1, 32.25, +2.9
Eu Ba Eu Ba Ba Ba Eu Eu, ×1, 32.24, +3.7
Ba Ba Eu Ba Eu Eu Eu Ba, ×1, 32.27, +2.7
Eu Ba Ba Ba Eu Eu Eu Ba, ×1, 32.28, +3.5
Ba Eu Ba Ba Eu Ba Eu Eu, ×1, 32.27, +3.1
Eu Ba Eu Ba Ba Eu Ba Eu, ×1, 32.21, +3.7
Eu Eu Ba Ba Ba Eu Eu Ba, ×1, 32.27, +3.8
Ba Eu Eu Ba Ba Eu Eu Ba, ×1, 32.27, +2.9
Eu Ba Ba Ba Eu Eu Ba Eu, ×1, 32.24, +3.2
Ba Eu Eu Ba Ba Ba Eu Eu, ×1, 32.23, +3.1
Eu Eu Ba Ba Ba Ba Eu Eu, ×1, 32.25, +3.6
Ba Ba Eu Ba Eu Eu Ba Eu, ×1, 32.24, +2.9
Ba Eu Ba Ba Eu Eu Eu Ba, ×1, 32.30, +3.1
Eu Eu Eu Ba Eu Ba Ba Ba, ×1, 32.23, +4.4
Eu Ba Ba Ba Eu Ba Eu Eu, ×1, 32.27, +3.1
Ba Eu Eu Ba Ba Eu Ba Eu, ×1, 32.20, +3.0
Eu Eu Ba Ba Ba Eu Ba Eu, ×1, 32.22, +3.5
Ba Ba Eu Ba Eu Ba Eu Eu, ×1, 32.25, +2.9
Eu Ba Eu Ba Ba Eu Eu Ba, ×1, 32.25, +3.7
Eu Eu Ba Eu Ba Ba Ba Eu, ×1, 32.23, +4.1
Ba Eu Ba Eu Eu Eu Ba Ba, ×1, 32.26, +4.1
Eu Ba Eu Eu Ba Ba Eu Ba, ×1, 32.23, +4.6
Ba Eu Eu Eu Ba Ba Ba Eu, ×1, 32.21, +3.1
Ba Ba Eu Eu Eu Ba Ba Eu, ×1, 32.22, +3.1
Ba Eu Ba Eu Eu Ba Eu Ba, ×1, 32.29, +4.3
Eu Ba Eu Eu Ba Eu Ba Ba, ×1, 32.22, +4.5
Eu Ba Ba Eu Eu Ba Ba Eu, ×1, 32.24, +3.8

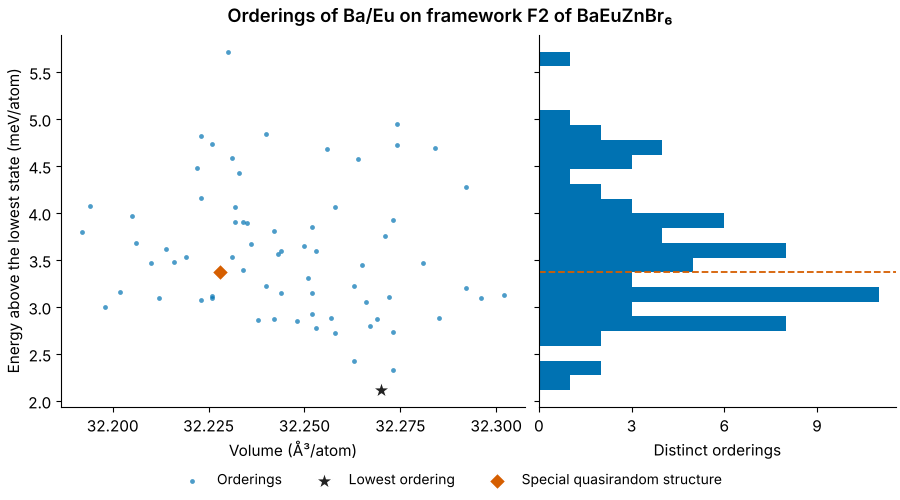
The 70 distinct orderings of Ba/Eu in the 36-atom cell of framework F2 lie from +2.1 to +5.7 meV/atom once relaxed. The special quasirandom structure lies at +3.4. The mean over all arrangements is +3.6.
